# Isotope shifts of the vibrations: Zn3Ag2As2O9, polymorph S1

The nominal charges in Zn3Ag2As2O9 are Zn +2, Ag +1, As +5 and O -2.

The modes are from r²SCAN+rVV10, in our DFT code.

Changing an isotope changes the masses and leaves the force constants alone, so the shifts show which atoms each line belongs to. The dynamical matrix was built again from the force constants that were calculated for the vibrations at Γ, with each of the elements below in turn given another mass, and modes were paired by the overlap of their eigenvectors. A star marks a pair whose squared overlap is under 0.7, where the new mass mixes neighbouring modes and the shift means little. The masses are physical constants.

| Element | Usual mass (amu) | Substituted mass (amu) |
| --- | --- | --- |
| O | 15.999 | 17.999 |
| Zn | 65.380 | 67.925 |
| Ag | 107.868 | 108.905 |

| cm⁻¹ | Symmetry | O's share (%), and shift with ¹⁸O (cm⁻¹) | Zn's share (%), and shift with ⁶⁸Zn (cm⁻¹) | Ag's share (%), and shift with ¹⁰⁹Ag (cm⁻¹) |
| --- | --- | --- | --- | --- |
| 45.5 | A | 11, -0.31 | 26, -0.23 | 56, -0.12 |
| 57.1 | A | 2, -0.09 | 1, -0.01 | 96, -0.26 |
| 72.3 | A | 8, -0.35 | 14, -0.20 | 73, -0.25 |
| 82.8 | A | 11, -0.56 | 13, -0.22 | 62, -0.25 |
| 92.1 | A | 15, -0.93 | 33, -0.59 | 44, -0.19 |
| 100.9 | A | 25, -1.58 | 47, -0.91 | 11, -0.05 |
| 106.2 | A | 21, -1.44 | 26, -0.53 | 52, -0.26 |
| 124.1 | A | 13, -1.10 | 60, -1.42 | 16, -0.09 |
| 127.4 | A | 38, -2.89 | 49, -1.19 | 2, -0.01 |
| 130.4 | A | 12, -0.95 | 51, -1.25 | 30, -0.19 |
| 144.7 | A | 21, -1.93 | 54, -1.57 | 10, -0.07 |
| 147.4 | A | 61, -5.12 | 21, -0.62 | 5, -0.03 |
| 149.5 | A | 27, -2.30 | 32, -0.83 | 19, -0.13 |
| 158.3 | A | 45, -4.20 | 40, -1.21 | 5, -0.04 |
| 175.6 | A | 45, -4.72 | 26, -0.87 | 3, -0.02 |
| 190.7 | A | 34, -3.81 | 39, -1.40 | 2, -0.02 |
| 201.0 | A | 60, -7.06 | 31, -1.19 | 4, -0.04 |
| 216.7 | A | 44, -6.21 | 29, -1.19 | 4, -0.04 |
| 229.9 | A | 48, -6.83 | 27, -1.19 | 4, -0.04 |
| 235.5 | A | 62, -7.77 | 14, -0.59 | 1, -0.01 |
| 243.7 | A | 54, -7.32 | 20, -0.90 | 3, -0.03 |
| 255.9 | A | 58, -9.42 | 32, -1.72 | 3, -0.03 |
| 263.2 | A | 49, -6.86 | 42, -1.94 | 1, -0.01 |
| 291.4 | A | 80, -13.05 | 12, -0.64 | 2, -0.03 |
| 308.9 | A | 84, -15.02 | 5, -0.30 | 0, 0.00 |
| 324.3 | A | 74, -13.32 | 16, -0.93 | 0, -0.01 |
| 363.7 | A | 79, -16.68 | 4, -0.29 | 0, 0.00 |
| 375.0 | A | 89, -18.57 | 1, -0.10 | 0, 0.00 |
| 376.9 | A | 75, -16.10 | 4, -0.28 | 0, 0.00 |
| 396.7 | A | 84, -18.95 | 5, -0.34 | 0, -0.01 |
| 408.3 | A | 89, -20.70 | 3, -0.22 | 0, 0.00 |
| 425.4 | A | 88, -21.33 | 4, -0.28 | 0, 0.00 |
| 465.4 | A | 90, -23.87 | 6, -0.48 | 0, -0.01 |
| 476.5 | A | 87, -23.59 | 4, -0.38 | 0, -0.01 |
| 504.7 | A | 86, -24.68 | 8, -0.78 | 0, 0.00 |
| 541.8 | A | 91, -27.99 | 9, -0.85 | 0, 0.00 |
| 641.6 | A | 92, -33.55 | 7, -0.89 | 0, 0.00 |
| 743.5 | A | 84, -35.57 | 0, -0.02 | 0, 0.00 |
| 749.3 | A | 81, -34.50 | 0, -0.02 | 0, 0.00 |
| 774.2 | A | 87, -38.57 | 0, -0.01 | 0, 0.00 |
| 793.5 | A | 84, -38.00 | 0, -0.01 | 0, 0.00 |
| 806.8 | A | 90, -41.64 | 0, -0.02 | 0, 0.00 |
| 811.4 | A | 83, -38.56 | 0, 0.00 | 0, 0.00 |
| 824.3 | A | 91, -41.60 | 0, -0.03 | 0, 0.00 |
| 871.6 | A | 87, -42.90 | 0, -0.01 | 0, 0.00 |

For a small change of mass, or a mode that the element dominates, and unless the mode mixes with a near one of its own symmetry, a shift is close to ω[√(1 − s(1 − m/m′)) − 1], where m and m′ are the two masses and s is the element's share of the kinetic energy. That is exact for a diatomic molecule, and for any mode to first order in the change of mass. For the mode at 872 cm⁻¹ (A) with ¹⁸O that is 871.6 × [√(1 − 0.869 × 0.1111) − 1] = -43.17 cm⁻¹, against -42.90 from the whole matrix. The shifts are harmonic, and leave out the change of volume and the disorder of a mixture of isotopes.

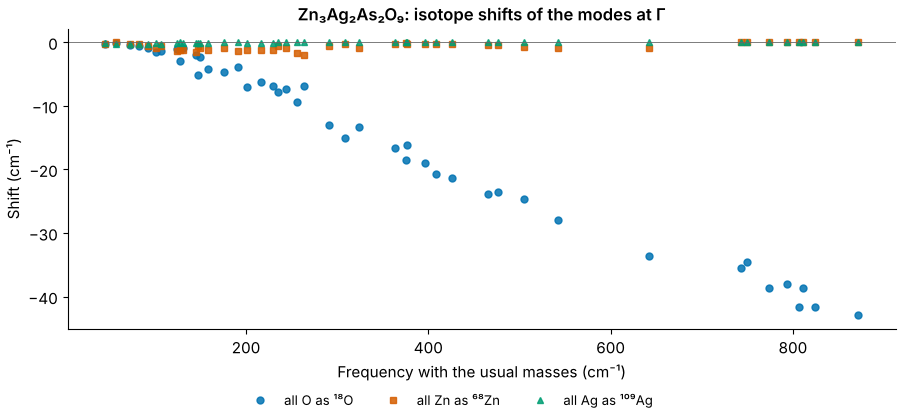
How far each real mode at Γ of polymorph S1 of Zn3Ag2As2O9 moves when all atoms of one element are given another isotope's mass.
